# Powder patterns and thermal motion: MgHg2B12O21, polymorph F1

DFT here is VASP in r²SCAN+rVV10.

The nominal charges in MgHg2B12O21 are Mg +2, Hg +2, B +3 and O -2.

The phonons here are calculated in the learned interatomic potential that was used for the structure search.

A powder pattern is how a laboratory would recognise the phase. The lines' places follow from the cell by Bragg's law, λ = 2d sin θ, and their strengths from the structure factor F = Σ f·exp(−2π² g·U·g)·exp(2πi g·r), summed over the atoms. Here g is the reciprocal vector of length 1/d, r an atom's place, U its tensor of mean square displacements, and f its scattering strength. For X-rays f starts at the atomic number and falls with sin θ/λ, and for neutrons it's a fixed length, which doesn't grow with the atomic number. Both come from standard tables for neutral, natural atoms. The wavelength is set to λ = 1.5406 Å (copper Kα₁) throughout.

Polymorph F1's values are those of ordering F1-1 (P1, 36 atoms) alone. It stands for 100% of the weight at 300 K, which is its own and that of any other orderings that weren't calculated and are assigned to it. It is periodic, so disorder among the sites isn't included.

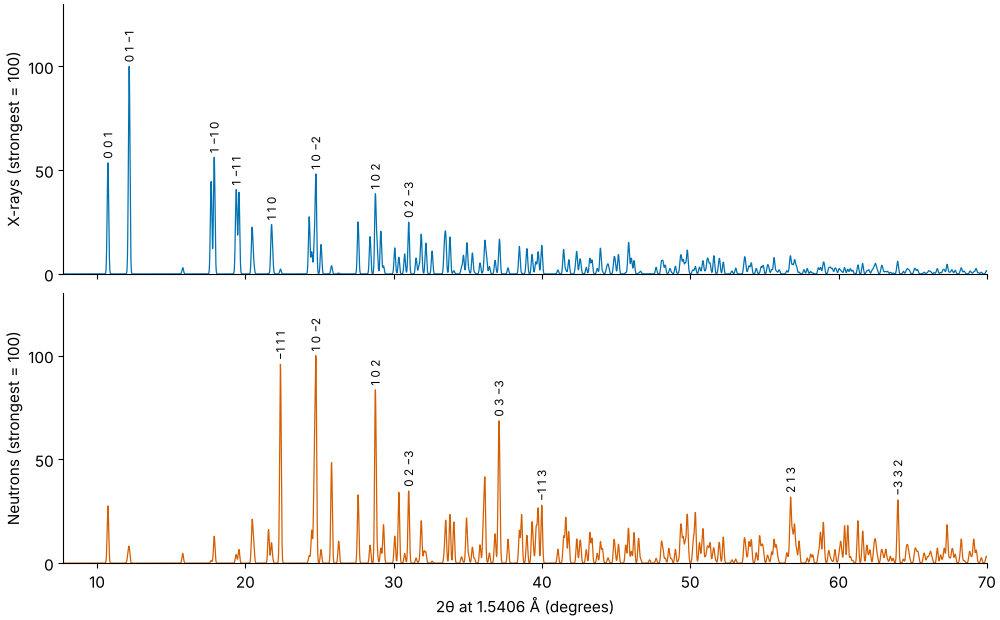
The calculated powder pattern of F1, for X-rays (top) and neutrons (bottom). Lines are given a full width of 0.12°, and some strong peaks are labelled, in the conventional cell of F1, by the reflection that adds the most at their top.

## Polymorph F1

DFT's static cell, in P1, has a = 5.728, b = 8.192 and c = 9.130 Å, with α = 114.7°, β = 94.4° and γ = 98.4°. The thermal strain comes from the learned potential's phonons in twelve strained cells. To first order it is the elastic compliance times Σ E·γ/V, where E is a mode's energy with its zero-point part, γ its Grüneisen tensor and V the volume. At 300 K that gives 0.23%, 0.38% and 0.55% along a, b and c. The cell then has a = 5.742, b = 8.223 and c = 9.180 Å, with α = 114.8°, β = 94.4° and γ = 98.5°, which is 1.1% larger in volume. The fractional coordinates are left as DFT's.

### Thermal motion

An atom of mass m has U = Σ E·e·e*/(m·ω²), averaged over the mesh's wave vectors and summed over the branches, where E is a mode's energy with its zero-point part and e the atom's part of its eigenvector. These come from the learned potential's harmonic phonons, on a mesh of 10×8×6. A finite mesh misses a little of the longest waves' motion. At 300 K the distinct sites have the following, in Å², with B = 8π²U for the mean.

| Element and Wyckoff letter | x | y | z | Least U | Middle | Greatest | Mean U | B |
| --- | --- | --- | --- | --- | --- | --- | --- | --- |
| B a | 0.2475 | 0.9902 | 0.0914 | 0.0055 | 0.0079 | 0.0103 | 0.0079 | 0.63 |
| B a | 0.7484 | 0.7312 | 0.6627 | 0.0060 | 0.0078 | 0.0088 | 0.0075 | 0.59 |
| B a | 0.5615 | 0.0115 | 0.2871 | 0.0052 | 0.0070 | 0.0103 | 0.0075 | 0.59 |
| B a | 0.0253 | 0.9732 | 0.6370 | 0.0055 | 0.0078 | 0.0101 | 0.0078 | 0.61 |
| B a | 0.0129 | 0.6695 | 0.0121 | 0.0048 | 0.0090 | 0.0132 | 0.0090 | 0.71 |
| B a | 0.0975 | 0.2717 | 0.2099 | 0.0058 | 0.0083 | 0.0112 | 0.0084 | 0.66 |
| B a | 0.6636 | 0.4439 | 0.8561 | 0.0051 | 0.0086 | 0.0204 | 0.0114 | 0.90 |
| B a | 0.8420 | 0.4667 | 0.1238 | 0.0060 | 0.0073 | 0.0095 | 0.0076 | 0.60 |
| B a | 0.8807 | 0.1699 | 0.5253 | 0.0062 | 0.0068 | 0.0124 | 0.0085 | 0.67 |
| B a | 0.3007 | 0.8634 | 0.4165 | 0.0070 | 0.0072 | 0.0136 | 0.0093 | 0.73 |
| B a | 0.5875 | 0.7104 | 0.2684 | 0.0050 | 0.0086 | 0.0101 | 0.0079 | 0.62 |
| B a | 0.2589 | 0.2745 | 0.6981 | 0.0051 | 0.0079 | 0.0234 | 0.0121 | 0.96 |
| O a | 0.9373 | 0.8833 | 0.7332 | 0.0055 | 0.0083 | 0.0134 | 0.0091 | 0.72 |
| O a | 0.4827 | 0.0710 | 0.1599 | 0.0050 | 0.0066 | 0.0126 | 0.0081 | 0.64 |
| O a | 0.2744 | 0.3592 | 0.3354 | 0.0067 | 0.0077 | 0.0158 | 0.0101 | 0.80 |
| O a | 0.5312 | 0.7681 | 0.7170 | 0.0071 | 0.0078 | 0.0148 | 0.0099 | 0.78 |
| O a | 0.0820 | 0.3073 | 0.6076 | 0.0060 | 0.0076 | 0.0262 | 0.0133 | 1.05 |
| O a | 0.4305 | 0.7268 | 0.3776 | 0.0063 | 0.0082 | 0.0178 | 0.0108 | 0.85 |
| O a | 0.4680 | 0.3990 | 0.7442 | 0.0048 | 0.0097 | 0.0543 | 0.0229 | 1.81 |
| O a | 0.6561 | 0.5445 | 0.2118 | 0.0048 | 0.0101 | 0.0170 | 0.0106 | 0.84 |
| O a | 0.1870 | 0.8048 | 0.0197 | 0.0047 | 0.0140 | 0.0175 | 0.0121 | 0.95 |
| O a | 0.0832 | 0.0951 | 0.0909 | 0.0064 | 0.0084 | 0.0296 | 0.0148 | 1.17 |
| O a | 0.6551 | 0.8447 | 0.2222 | 0.0056 | 0.0085 | 0.0139 | 0.0093 | 0.74 |
| O a | 0.2232 | 0.1321 | 0.7371 | 0.0055 | 0.0078 | 0.0229 | 0.0121 | 0.95 |
| O a | 0.8290 | 0.0364 | 0.5745 | 0.0063 | 0.0073 | 0.0200 | 0.0112 | 0.89 |
| O a | 0.3564 | 0.0023 | 0.3743 | 0.0063 | 0.0080 | 0.0173 | 0.0106 | 0.83 |
| O a | 0.0352 | 0.5927 | 0.1171 | 0.0061 | 0.0088 | 0.0187 | 0.0112 | 0.88 |
| O a | 0.7090 | 0.3433 | 0.9423 | 0.0055 | 0.0088 | 0.0165 | 0.0103 | 0.81 |
| O a | 0.8223 | 0.5992 | 0.8869 | 0.0051 | 0.0086 | 0.0353 | 0.0163 | 1.29 |
| O a | 0.9000 | 0.3472 | 0.1930 | 0.0050 | 0.0090 | 0.0177 | 0.0106 | 0.83 |
| O a | 0.7474 | 0.1753 | 0.3987 | 0.0062 | 0.0064 | 0.0159 | 0.0095 | 0.75 |
| O a | 0.1213 | 0.8444 | 0.5012 | 0.0069 | 0.0100 | 0.0277 | 0.0149 | 1.17 |
| O a | 0.7762 | 0.5685 | 0.5495 | 0.0063 | 0.0093 | 0.0135 | 0.0097 | 0.76 |
| Mg a | 0.6211 | 0.3682 | 0.3347 | 0.0067 | 0.0070 | 0.0097 | 0.0078 | 0.62 |
| Hg a | 0.6016 | 0.0529 | 0.8496 | 0.0056 | 0.0123 | 0.0180 | 0.0120 | 0.95 |
| Hg a | 0.1835 | 0.5863 | 0.5564 | 0.0069 | 0.0084 | 0.0154 | 0.0102 | 0.81 |

| T (K) | Mean U of B | Mean U of O | Mean U of Mg | Mean U of Hg |
| --- | --- | --- | --- | --- |
| 0 | 0.0029 | 0.0035 | 0.0027 | 0.0013 |
| 100 | 0.0043 | 0.0052 | 0.0037 | 0.0039 |
| 200 | 0.0064 | 0.0084 | 0.0056 | 0.0075 |
| 300 | 0.0087 | 0.0118 | 0.0078 | 0.0111 |
| 400 | 0.0112 | 0.0153 | 0.0101 | 0.0148 |
| 600 | 0.0161 | 0.0225 | 0.0148 | 0.0221 |
| 900 | 0.0237 | 0.0334 | 0.0220 | 0.0332 |

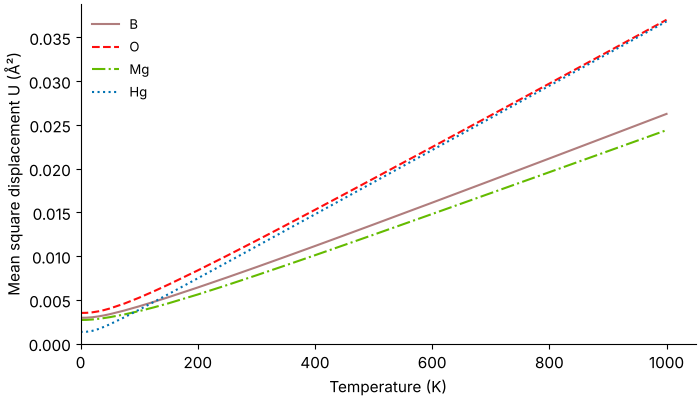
The harmonic mean square displacement along one direction in F1, averaged over directions and over each element's atoms. What remains at 0 K is zero-point motion.

### The strongest X-ray line, worked through

For 0 1 −1, d = 7.2679 Å, so 2θ = 12.17° and sin θ/λ = 0.0688 per Å. Each element's sum is over its atoms in the calculated cell of 36, and holds their phases and thermal factors.

| Element | f (electrons) | Sum, real part | Imaginary part |
| --- | --- | --- | --- |
| B | 4.51 | −3.362 | −1.016 |
| O | 7.63 | −1.405 | −0.313 |
| Mg | 11.16 | 0.975 | 0.208 |
| Hg | 78.01 | 1.266 | 1.139 |

Adding f times each sum gives |F| = 118.8 electrons. The line's strength is |F|² times the number of equivalent reflections, 2, times the Lorentz and polarisation factor (1 + cos²2θ)/(sin²θ·cos θ) = 175.1. Neutrons have the same form without the factor 1 + cos²2θ.

### Lines

From 2θ = 3.1° to 70°, 299 distinct reflections reach 1% of the strongest for X-rays or for neutrons. These are the 150 strongest. Reflections that overlap are listed apart.

| h k l | d (Å) | 2θ (°) | Equivalents | X-ray F (electrons) | X-ray strength (strongest = 100) | Neutron F (fm) | Neutron strength (strongest = 100) |
| --- | --- | --- | --- | --- | --- | --- | --- |
| 0 0 1 | 8.2350 | 10.73 | 2 | 76.6 | 53.6 | 16.7 | 28.8 |
| 0 1 −1 | 7.2679 | 12.17 | 2 | 118.8 | 100.0 | 9.6 | 7.4 |
| 1 0 −1 | 5.0087 | 17.69 | 2 | 116.2 | 44.6 | 6.0 | 1.4 |
| 1 −1 0 | 4.9507 | 17.90 | 2 | 132.2 | 56.4 | 19.0 | 13.5 |
| 1 −1 1 | 4.5790 | 19.37 | 2 | 96.0 | 25.3 | 10.7 | 3.7 |
| 0 1 1 | 4.5686 | 19.41 | 2 | 84.1 | 19.3 | 5.3 | 0.9 |
| 0 1 −2 | 4.5324 | 19.57 | 2 | 120.9 | 39.3 | 14.7 | 6.9 |
| 1 0 1 | 4.3383 | 20.46 | 2 | 94.5 | 21.9 | 26.6 | 20.4 |
| 1 1 −1 | 4.3165 | 20.56 | 2 | 46.7 | 5.3 | 19.6 | 11.0 |
| 0 0 2 | 4.1175 | 21.56 | 2 | 9.7 | 0.2 | 25.4 | 16.9 |
| 1 1 0 | 4.0808 | 21.76 | 2 | 100.0 | 21.5 | 19.6 | 9.9 |
| 0 2 −1 | 4.0667 | 21.84 | 2 | 54.3 | 6.3 | 6.5 | 1.1 |
| −1 1 1 | 3.9715 | 22.37 | 2 | 34.0 | 2.3 | 64.1 | 100.0 |
| 0 2 0 | 3.6588 | 24.31 | 2 | 127.0 | 27.6 | 13.3 | 3.7 |
| 0 2 −2 | 3.6340 | 24.48 | 2 | 79.3 | 10.6 | 28.3 | 16.4 |
| 1 1 −2 | 3.6088 | 24.65 | 2 | 91.5 | 13.9 | 48.9 | 48.2 |
| 1 0 −2 | 3.5930 | 24.76 | 2 | 168.9 | 46.9 | 70.4 | 99.1 |
| 1 −2 1 | 3.5443 | 25.10 | 2 | 94.3 | 14.2 | 18.7 | 6.8 |
| 1 −1 2 | 3.4487 | 25.81 | 2 | 51.5 | 4.0 | 52.3 | 50.5 |
| 1 −2 0 | 3.3864 | 26.30 | 2 | 17.5 | 0.4 | 24.9 | 11.0 |
| 1 1 1 | 3.2288 | 27.60 | 2 | 138.7 | 25.2 | 46.0 | 34.3 |
| 1 −2 2 | 3.1388 | 28.41 | 2 | 121.2 | 18.1 | 24.3 | 9.1 |
| 1 0 2 | 3.1007 | 28.77 | 2 | 177.3 | 37.7 | 75.9 | 86.6 |
| 1 2 −1 | 3.0886 | 28.88 | 2 | 108.0 | 13.9 | 20.8 | 6.4 |
| 0 1 2 | 3.0623 | 29.14 | 2 | 133.2 | 20.7 | 22.7 | 7.5 |
| 0 1 −3 | 3.0440 | 29.32 | 2 | 57.8 | 3.8 | 36.5 | 19.3 |
| 1 2 −2 | 2.9689 | 30.08 | 2 | 107.4 | 12.6 | 31.4 | 13.6 |
| −1 1 2 | 2.9426 | 30.35 | 2 | 87.1 | 8.1 | 51.1 | 35.5 |
| 0 2 1 | 2.9059 | 30.74 | 2 | 96.4 | 9.7 | 19.2 | 4.9 |
| 0 2 −3 | 2.8810 | 31.02 | 2 | 156.7 | 25.0 | 52.7 | 36.2 |
| −1 2 1 | 2.8365 | 31.51 | 2 | 88.0 | 7.6 | 14.3 | 2.6 |
| 2 0 0 | 2.8060 | 31.87 | 2 | 136.9 | 18.0 | 40.6 | 20.4 |
| 2 0 −1 | 2.7899 | 32.06 | 2 | 7.4 | 0.1 | 21.7 | 5.8 |
| 1 1 −3 | 2.7800 | 32.17 | 2 | 125.7 | 14.9 | 20.7 | 5.2 |
| 0 0 3 | 2.7450 | 32.59 | 2 | 109.7 | 11.0 | 9.1 | 1.0 |
| 0 3 −1 | 2.6788 | 33.42 | 2 | 119.2 | 12.3 | 20.1 | 4.6 |
| 0 3 −2 | 2.6715 | 33.52 | 2 | 125.5 | 13.6 | 41.3 | 19.2 |
| −2 1 1 | 2.6501 | 33.80 | 2 | 145.3 | 17.9 | 46.9 | 24.4 |
| 1 0 −3 | 2.6301 | 34.06 | 2 | 43.6 | 1.6 | 43.5 | 20.7 |
| 1 −1 3 | 2.5824 | 34.71 | 2 | 105.6 | 8.9 | 6.3 | 0.4 |
| 1 2 −3 | 2.5686 | 34.90 | 2 | 40.5 | 1.3 | 40.7 | 17.3 |
| 2 1 −1 | 2.5657 | 34.94 | 2 | 133.4 | 14.0 | 25.5 | 6.8 |
| 2 0 1 | 2.5398 | 35.31 | 2 | 114.8 | 10.1 | 27.9 | 8.0 |
| 2 0 −2 | 2.5043 | 35.83 | 2 | 84.6 | 5.3 | 30.4 | 9.2 |
| 1 1 2 | 2.4900 | 36.04 | 2 | 34.0 | 0.8 | 41.9 | 17.3 |
| 2 −2 1 | 2.4826 | 36.15 | 2 | 145.1 | 15.4 | 65.1 | 41.5 |
| 2 −2 0 | 2.4753 | 36.26 | 2 | 105.0 | 8.0 | 5.3 | 0.3 |
| 2 1 0 | 2.4624 | 36.46 | 2 | 70.8 | 3.6 | 22.9 | 5.1 |
| 0 3 0 | 2.4392 | 36.82 | 2 | 54.6 | 2.1 | 29.6 | 8.3 |
| 2 1 −2 | 2.4369 | 36.85 | 2 | 82.8 | 4.8 | 28.0 | 7.4 |
| 0 3 −3 | 2.4226 | 37.08 | 2 | 63.5 | 2.8 | 71.7 | 48.1 |
| 1 −3 0 | 2.4186 | 37.14 | 2 | 149.5 | 15.4 | 64.2 | 38.5 |
| 1 2 1 | 2.3832 | 37.71 | 2 | 66.2 | 2.9 | 36.3 | 12.0 |
| 2 −1 2 | 2.3377 | 38.48 | 2 | 144.3 | 13.3 | 43.1 | 16.2 |
| 1 0 3 | 2.3289 | 38.63 | 2 | 24.7 | 0.4 | 52.8 | 24.3 |
| 1 3 −2 | 2.3096 | 38.97 | 2 | 102.6 | 6.5 | 29.4 | 7.4 |
| −2 1 2 | 2.3073 | 39.01 | 2 | 104.3 | 6.7 | 30.0 | 7.7 |
| −1 2 2 | 2.2889 | 39.33 | 2 | 122.4 | 9.1 | 41.0 | 14.1 |
| 0 2 2 | 2.2843 | 39.41 | 2 | 26.8 | 0.4 | 28.5 | 6.8 |
| 1 3 −1 | 2.2743 | 39.60 | 2 | 29.2 | 0.5 | 30.2 | 7.6 |
| −2 2 1 | 2.2724 | 39.63 | 2 | 43.4 | 1.1 | 35.2 | 10.3 |
| 0 2 −4 | 2.2662 | 39.74 | 2 | 117.4 | 8.2 | 54.0 | 24.1 |
| −1 1 3 | 2.2526 | 39.99 | 2 | 142.2 | 11.8 | 57.2 | 26.7 |
| 2 1 1 | 2.1956 | 41.08 | 2 | 58.8 | 1.9 | 29.9 | 7.0 |
| 1 3 −3 | 2.1765 | 41.45 | 2 | 134.6 | 9.8 | 34.2 | 8.9 |
| 1 1 −4 | 2.1745 | 41.49 | 2 | 70.0 | 2.6 | 26.3 | 5.3 |
| 2 0 2 | 2.1691 | 41.60 | 2 | 38.6 | 0.8 | 30.3 | 7.0 |
| 2 2 −1 | 2.1683 | 41.62 | 2 | 43.9 | 1.0 | 45.7 | 15.9 |
| 2 1 −3 | 2.1599 | 41.79 | 2 | 62.1 | 2.0 | 36.4 | 10.0 |
| 2 2 −2 | 2.1582 | 41.82 | 2 | 98.2 | 5.1 | 29.7 | 6.7 |
| 2 0 −3 | 2.1325 | 42.35 | 2 | 135.8 | 9.5 | 40.5 | 12.1 |
| 2 −3 1 | 2.1230 | 42.55 | 2 | 96.3 | 4.7 | 30.3 | 6.7 |
| −1 3 1 | 2.1199 | 42.61 | 2 | 91.6 | 4.3 | 32.1 | 7.5 |
| 0 3 1 | 2.1022 | 42.99 | 2 | 79.8 | 3.2 | 30.6 | 6.8 |
| 1 3 0 | 2.0911 | 43.23 | 2 | 123.2 | 7.5 | 46.2 | 15.2 |
| 0 3 −4 | 2.0845 | 43.37 | 2 | 117.1 | 6.7 | 41.7 | 12.3 |
| 2 −3 2 | 2.0588 | 43.94 | 2 | 125.2 | 7.4 | 34.5 | 8.2 |
| 2 −3 0 | 2.0527 | 44.08 | 2 | 49.8 | 1.2 | 32.3 | 7.2 |
| 1 −1 4 | 2.0190 | 44.86 | 2 | 117.3 | 6.2 | 39.5 | 10.4 |
| 2 2 −3 | 2.0155 | 44.94 | 2 | 108.1 | 5.3 | 26.3 | 4.6 |
| 1 −4 2 | 2.0065 | 45.15 | 2 | 130.3 | 7.6 | 34.6 | 7.9 |
| −2 2 2 | 1.9857 | 45.65 | 2 | 40.0 | 0.7 | 37.4 | 9.0 |
| 1 −4 1 | 1.9785 | 45.83 | 2 | 124.7 | 6.7 | 37.8 | 9.2 |
| 2 −1 3 | 1.9784 | 45.83 | 2 | 94.1 | 3.8 | 31.1 | 6.2 |
| 0 4 −3 | 1.9701 | 46.03 | 2 | 133.0 | 7.5 | 30.5 | 5.9 |
| 1 −3 4 | 1.9628 | 46.21 | 2 | 123.6 | 6.5 | 49.2 | 15.3 |
| −2 1 3 | 1.9507 | 46.52 | 2 | 31.1 | 0.4 | 44.5 | 12.4 |
| 2 −3 3 | 1.8917 | 48.06 | 2 | 72.8 | 2.0 | 33.3 | 6.6 |
| 3 0 −1 | 1.8878 | 48.16 | 2 | 121.4 | 5.7 | 33.4 | 6.6 |
| −3 1 1 | 1.8735 | 48.55 | 2 | 30.2 | 0.3 | 34.2 | 6.8 |
| 2 1 −4 | 1.8575 | 49.00 | 2 | 100.4 | 3.7 | 34.8 | 6.9 |
| 1 3 1 | 1.8457 | 49.33 | 2 | 127.6 | 5.9 | 43.5 | 10.7 |
| 0 2 3 | 1.8432 | 49.41 | 2 | 120.7 | 5.3 | 46.2 | 12.1 |
| 3 −1 1 | 1.8389 | 49.53 | 2 | 135.2 | 6.6 | 46.9 | 12.4 |
| 2 2 1 | 1.8343 | 49.66 | 2 | 115.1 | 4.8 | 41.7 | 9.8 |
| 2 3 −2 | 1.8308 | 49.76 | 2 | 66.3 | 1.6 | 31.1 | 5.4 |
| 0 4 0 | 1.8294 | 49.80 | 2 | 143.5 | 7.3 | 52.8 | 15.5 |
| −1 3 2 | 1.8149 | 50.23 | 2 | 47.8 | 0.8 | 44.1 | 10.7 |
| 3 0 −2 | 1.8109 | 50.35 | 2 | 100.7 | 3.5 | 67.0 | 24.6 |
| 1 4 −3 | 1.8019 | 50.62 | 2 | 49.9 | 0.9 | 36.4 | 7.2 |
| 2 0 −4 | 1.7965 | 50.78 | 2 | 63.5 | 1.4 | 33.2 | 5.9 |
| 2 3 −1 | 1.7936 | 50.87 | 2 | 133.3 | 6.0 | 53.9 | 15.7 |
| 0 3 2 | 1.7846 | 51.14 | 2 | 129.0 | 5.6 | 31.3 | 5.2 |
| 1 2 −5 | 1.7781 | 51.34 | 2 | 118.8 | 4.7 | 42.7 | 9.7 |
| −3 2 1 | 1.7500 | 52.23 | 2 | 133.4 | 5.7 | 50.4 | 13.1 |
| −2 2 3 | 1.7074 | 53.64 | 2 | 117.6 | 4.2 | 43.3 | 9.3 |
| 1 −2 5 | 1.7046 | 53.73 | 2 | 107.9 | 3.5 | 36.4 | 6.5 |
| 1 3 −5 | 1.6980 | 53.96 | 2 | 39.3 | 0.5 | 39.7 | 7.7 |
| 2 −4 0 | 1.6932 | 54.12 | 2 | 132.3 | 5.2 | 48.5 | 11.4 |
| 1 −3 5 | 1.6773 | 54.68 | 2 | 30.0 | 0.3 | 52.4 | 13.1 |
| 1 2 3 | 1.6546 | 55.49 | 2 | 88.1 | 2.2 | 34.6 | 5.6 |
| −2 1 4 | 1.6502 | 55.65 | 2 | 105.2 | 3.1 | 47.2 | 10.4 |
| 1 4 0 | 1.6461 | 55.80 | 2 | 68.4 | 1.3 | 37.4 | 6.5 |
| 1 1 4 | 1.6212 | 56.74 | 2 | 119.6 | 3.8 | 39.2 | 7.0 |
| 2 1 3 | 1.6202 | 56.77 | 2 | 127.1 | 4.3 | 73.8 | 24.6 |
| 3 1 1 | 1.6170 | 56.90 | 2 | 124.3 | 4.1 | 50.3 | 11.4 |
| 3 2 −1 | 1.6136 | 57.03 | 2 | 120.5 | 3.8 | 52.8 | 12.5 |
| 1 −5 3 | 1.6100 | 57.17 | 2 | 113.7 | 3.4 | 38.3 | 6.6 |
| 1 3 2 | 1.6056 | 57.34 | 2 | 57.0 | 0.8 | 49.9 | 11.1 |
| 2 −4 4 | 1.5694 | 58.79 | 2 | 111.6 | 3.0 | 55.8 | 13.3 |
| 3 −2 3 | 1.5651 | 58.97 | 2 | 111.9 | 3.0 | 54.3 | 12.6 |
| −2 4 1 | 1.5651 | 58.97 | 2 | 67.2 | 1.1 | 37.1 | 5.9 |
| 0 5 −1 | 1.5633 | 59.04 | 2 | 118.8 | 3.4 | 35.7 | 5.4 |
| 0 5 −4 | 1.5560 | 59.35 | 2 | 98.1 | 2.3 | 34.5 | 5.0 |
| 3 2 0 | 1.5463 | 59.75 | 2 | 97.5 | 2.2 | 40.0 | 6.7 |
| 1 −5 4 | 1.5372 | 60.15 | 2 | 79.9 | 1.5 | 48.9 | 9.9 |
| 0 2 4 | 1.5311 | 60.41 | 2 | 115.9 | 3.1 | 67.6 | 18.7 |
| 3 −3 3 | 1.5263 | 60.62 | 2 | 87.0 | 1.7 | 56.4 | 13.0 |
| 2 0 −5 | 1.5262 | 60.62 | 2 | 48.8 | 0.5 | 38.0 | 5.9 |
| 2 3 −5 | 1.5114 | 61.28 | 2 | 67.3 | 1.0 | 44.8 | 8.1 |
| 0 3 −6 | 1.5108 | 61.31 | 2 | 63.5 | 0.9 | 44.1 | 7.8 |
| 2 −5 2 | 1.5105 | 61.32 | 2 | 109.0 | 2.6 | 40.1 | 6.5 |
| 3 0 −4 | 1.5040 | 61.62 | 2 | 99.6 | 2.2 | 36.6 | 5.3 |
| 1 5 −3 | 1.5038 | 61.63 | 2 | 111.2 | 2.7 | 46.9 | 8.8 |
| 3 −4 1 | 1.4978 | 61.90 | 2 | 72.1 | 1.1 | 42.5 | 7.2 |
| −1 1 5 | 1.4928 | 62.13 | 2 | 22.4 | 0.1 | 39.1 | 6.0 |
| 3 −4 2 | 1.4875 | 62.38 | 2 | 108.0 | 2.5 | 38.2 | 5.7 |
| 3 2 −4 | 1.4767 | 62.89 | 2 | 89.2 | 1.7 | 37.8 | 5.5 |
| 3 3 −2 | 1.4545 | 63.96 | 2 | 119.1 | 2.9 | 43.3 | 7.1 |
| −3 3 2 | 1.4535 | 64.00 | 2 | 89.0 | 1.6 | 68.4 | 17.6 |
| 0 4 2 | 1.4530 | 64.03 | 2 | 19.8 | 0.1 | 38.2 | 5.5 |
| 1 −3 6 | 1.4422 | 64.57 | 2 | 82.0 | 1.3 | 41.1 | 6.3 |
| 3 −3 4 | 1.4018 | 66.67 | 2 | 112.5 | 2.3 | 45.3 | 7.3 |
| 2 4 −5 | 1.3931 | 67.14 | 2 | 86.1 | 1.4 | 42.4 | 6.3 |
| 2 2 −6 | 1.3900 | 67.31 | 2 | 117.5 | 2.5 | 59.1 | 12.3 |
| 4 −2 1 | 1.3894 | 67.34 | 2 | 115.6 | 2.4 | 48.1 | 8.1 |
| 0 0 6 | 1.3725 | 68.28 | 2 | 89.9 | 1.4 | 52.9 | 9.6 |
| 4 1 −2 | 1.3582 | 69.10 | 2 | 5.2 | 0.0 | 43.2 | 6.3 |
| 3 2 −5 | 1.3578 | 69.13 | 2 | 78.3 | 1.1 | 40.0 | 5.4 |
| 1 −6 2 | 1.3550 | 69.29 | 2 | 91.2 | 1.4 | 42.1 | 6.0 |

## Limits

As a test, six supercells were drawn from the harmonic phonons' own distribution of displacements, with zero-point motion. This is the rms force that the harmonic constants miss in them, as a share of the whole, at the first of 100, 300 and 600 K where it passes 40%. The test's supercell is smaller than the phonons', and has harmonic constants of its own. A large share need not shift an element's mean frequency much.

| T (K) | All atoms of F1 | B | O | Mg | Hg |
| --- | --- | --- | --- | --- | --- |
| 600 | 31% | 27% | 33% | 40% | 39% |

Texture, absorption, anomalous scattering and diffuse scattering are left out. Each ordering is periodic, so lines that come only from its order would be weaker, broader or absent in a disordered sample. Neutrons are strongly absorbed by natural B and Hg, and that absorption is left out. With the force constants interpolated between the supercell's own wave vectors, F1 has imaginary modes down to 0.29i THz, which are left out of any sum that meets them. At q = (−1/16, −1/16, −1/16) in the conventional cell's reciprocal axes, interpolation gives 0.29i THz, and a supercell that holds that wave vector gives 0.43 THz. So that mode is an artefact of the interpolation. For Mg in F1 40% of the rms force isn't harmonic at 600 K, so that element's motion is rough from there. No separate long-range electric term is added to the phonons, so the splitting of longitudinal from transverse optical modes is missing at Γ and rough near it.
